# Inelastic neutron scattering: V2Fe5Te2S8, polymorph F2

The nominal charges in V2Fe5Te2S8 are V +5, Fe +2, Te -2 and S -2.

The phonons here are calculated in the learned interatomic potential that was used for the structure search.

A neutron that creates a phonon loses that phonon's energy, so the scattering at each momentum transfer Q maps the spectrum. For one mode of angular frequency ω and eigenvector e, the strength is |Σ b·exp(−Q·U·Q/2)·(Q·e)/√m|²·(n + 1)·ħ/(2ω). Σ runs over the primitive cell's N atoms, b is the natural element's coherent scattering length in pymatgen's table, U the atom's mean square displacement, m its mass and n the mode's occupation. The dynamical matrix is taken at Q with the atoms' positions in its phases, so e already holds the phase factor through which the atoms interfere. S(Q, E) is the sum of the strengths in an energy bin, averaged over the directions of Q, and divided by N and by the bin's width. Modes under 0.1 THz are left out.

Polymorph F2's values are those of ordering F2-1 (C2/m, 17 atoms) alone. It stands for 97% of the weight at 300 K, which is its own and that of any other orderings that weren't calculated and are assigned to it. It is periodic, so disorder among the sites isn't included.

## Polymorph F2

The phonons are the learned potential's, from a supercell of 2686 atoms. In each of 40 shells of Q, 0.25 1/Å thick, 100 vectors were drawn at random. The table gives S(Q, E) in thousandths of fm² per meV and atom, averaged over ranges of Q in 1/Å. Empty rows are skipped. Below the optical modes the scattering comes from few of the vectors, and is the least sure. Warming fills the low modes, but its thermal factor also weakens every one-phonon line, so the warm spectrum can lie under the cold one at high energies.

| Energy (meV) | 20 K, Q 0 to 2 | 20 K, Q 2 to 4 | 20 K, Q 4 to 6 | 20 K, Q 6 to 8 | 20 K, Q 8 to 10 | 300 K, Q 2 to 10 |
| --- | --- | --- | --- | --- | --- | --- |
| 0.0 to 1.3 | 0.0 | 1.7 | 10.8 | 0.3 | 41.2 | 112.4 |
| 1.3 to 2.6 | 0.3 | 2.1 | 6.5 | 5.7 | 5.6 | 35.2 |
| 2.6 to 3.9 | 0.4 | 3.3 | 11.6 | 31.0 | 27.9 | 96.9 |
| 3.9 to 5.2 | 0.7 | 6.6 | 17.5 | 37.8 | 56.8 | 125.1 |
| 5.2 to 6.4 | 0.7 | 12.9 | 26.8 | 50.5 | 82.4 | 152.4 |
| 6.4 to 7.7 | 1.1 | 12.4 | 32.4 | 65.7 | 110.4 | 163.4 |
| 7.7 to 9.0 | 1.3 | 20.7 | 47.5 | 76.6 | 115.6 | 170.6 |
| 9.0 to 10.3 | 2.7 | 35.2 | 86.9 | 136.2 | 238.0 | 286.2 |
| 10.3 to 11.6 | 1.4 | 21.2 | 49.6 | 83.0 | 141.0 | 153.9 |
| 11.6 to 12.9 | 2.6 | 32.1 | 78.7 | 141.3 | 227.8 | 227.6 |
| 12.9 to 14.2 | 2.7 | 32.9 | 75.1 | 135.6 | 218.1 | 201.8 |
| 14.2 to 15.5 | 4.2 | 48.3 | 120.8 | 220.9 | 331.2 | 293.3 |
| 15.5 to 16.8 | 3.8 | 34.7 | 85.6 | 157.6 | 254.1 | 203.7 |
| 16.8 to 18.0 | 3.7 | 30.6 | 83.9 | 141.8 | 213.1 | 172.5 |
| 18.0 to 19.3 | 2.7 | 21.9 | 52.6 | 106.8 | 155.3 | 118.2 |
| 19.3 to 20.6 | 1.5 | 12.7 | 27.2 | 62.0 | 92.5 | 65.4 |
| 20.6 to 21.9 | 3.3 | 23.7 | 58.4 | 102.5 | 174.2 | 116.2 |
| 21.9 to 23.2 | 2.8 | 21.5 | 49.4 | 98.2 | 157.6 | 101.9 |
| 23.2 to 24.5 | 1.3 | 8.5 | 25.0 | 39.1 | 63.6 | 41.6 |
| 24.5 to 25.8 | 1.3 | 9.1 | 22.4 | 50.4 | 72.6 | 46.0 |
| 25.8 to 27.1 | 1.8 | 13.6 | 32.9 | 62.3 | 101.5 | 61.3 |
| 27.1 to 28.4 | 1.4 | 9.0 | 25.1 | 46.0 | 73.9 | 44.2 |
| 28.4 to 29.6 | 2.7 | 18.3 | 46.6 | 87.4 | 140.6 | 83.1 |
| 29.6 to 30.9 | 1.7 | 9.0 | 25.1 | 49.4 | 74.7 | 43.8 |
| 30.9 to 32.2 | 0.4 | 2.5 | 6.8 | 12.8 | 17.4 | 10.8 |
| 32.2 to 33.5 | 1.0 | 5.0 | 16.1 | 28.4 | 49.7 | 26.1 |
| 33.5 to 34.8 | 1.0 | 4.7 | 14.9 | 27.1 | 40.9 | 21.9 |
| 34.8 to 36.1 | 1.7 | 6.3 | 19.2 | 37.1 | 51.5 | 28.4 |
| 36.1 to 37.4 | 1.2 | 5.9 | 17.2 | 32.7 | 45.0 | 24.7 |
| 37.4 to 38.7 | 1.8 | 7.3 | 23.1 | 42.8 | 61.7 | 33.0 |
| 38.7 to 40.0 | 2.0 | 6.8 | 22.1 | 43.7 | 56.0 | 31.1 |
| 40.0 to 41.2 | 1.1 | 3.8 | 11.5 | 22.4 | 29.2 | 16.1 |
| 41.2 to 42.5 | 0.7 | 2.8 | 7.4 | 14.3 | 21.0 | 10.9 |
| 42.5 to 43.8 | 0.4 | 2.0 | 6.4 | 10.2 | 16.4 | 8.2 |
| 43.8 to 45.1 | 1.7 | 5.8 | 19.2 | 34.6 | 53.3 | 26.2 |
| 45.1 to 46.4 | 0.3 | 1.1 | 3.1 | 6.4 | 10.0 | 4.8 |
| 46.4 to 47.7 | 0.1 | 0.4 | 1.4 | 3.0 | 3.9 | 2.0 |
| 47.7 to 49.0 | 0.1 | 0.5 | 1.4 | 2.3 | 4.0 | 1.9 |
| 49.0 to 50.3 | 0.1 | 0.2 | 0.5 | 1.4 | 1.6 | 0.8 |

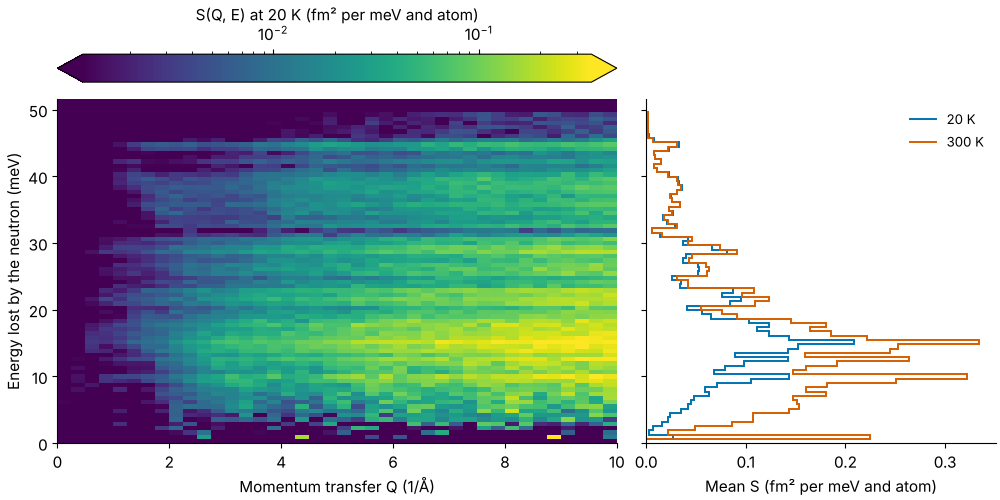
The coherent one-phonon scattering by a powder of F2 at 20 K (left, on a logarithmic scale), and its mean over Q from 2 to 10 1/Å at two temperatures (right). The speckle comes from sampling 100 vectors in each shell of Q.

These are the peaks of the mean spectrum at 20 K. A peak is a bin, 0.64 meV wide, that stands over three combined standard errors above the dip between it and any higher one. The search starts after the first bin that lies wholly above 0.1 THz, and at most the ten highest are listed.

| Energy (meV) | THz | S (fm² per meV and atom) | Standard error of S over ten batches of directions |
| --- | --- | --- | --- |
| 10.0 | 2.42 | 0.1434 | ±0.0033 |
| 12.6 | 3.04 | 0.1423 | ±0.0036 |
| 15.1 | 3.66 | 0.2088 | ±0.0038 |
| 21.6 | 5.22 | 0.0951 | ±0.0025 |
| 26.1 | 6.31 | 0.0535 | ±0.0019 |
| 28.7 | 6.93 | 0.0806 | ±0.0026 |
| 32.5 | 7.87 | 0.0292 | ±0.0010 |
| 35.8 | 8.65 | 0.0337 | ±0.0012 |
| 38.3 | 9.27 | 0.0361 | ±0.0008 |
| 44.8 | 10.83 | 0.0334 | ±0.0011 |

## Limits

The bars cover the sampling alone. Incoherent scattering, absorption, scattering by several phonons and the modes' widths are left out, as is which Q and E an instrument can reach. No separate long-range electric term is added to the phonons, so the splitting of longitudinal from transverse optical modes is missing at Γ and rough near it. The potential has no spins, and magnetic scattering is left out.
